# The statistical mechanics of Na4Tl2Zn12Ag3Hg3Au36 (part 2 of 2)

The nominal charges in Na4Tl2Zn12Ag3Hg3Au36 are Na +1, Tl +1, Zn +2, Ag +1, Hg +1 and Au -1. This works out the orderings within each of its polymorphs, which polymorph is lowest at each temperature, and whether it would split into other compounds. These energies come from a learned interatomic potential, not from DFT, and are for static structures at zero pressure. Heights are in meV per atom above the lowest state that the search found. A structure is given by its space group, its conventional cell in Å and degrees, and one atom of each site, with its Wyckoff position and fractional coordinates. Wave vectors and meshes refer to the primitive cell that was calculated, which isn't always the one printed. An atom's neighbours are those within 1.2 times the distance of its nearest, with each distance scaled by the two atoms' covalent radii, and any within the sum of those radii.

## Framework F4

Framework F4 was taken from state S3766. In its cell of 60 atoms, Na, Ag, Hg and Tl share sites, which gives 277200 arrangements. With the shared sites taken as alike it has space group P1, and 1 symmetry operations map the cell on itself. 1489 distinct ones were relaxed. A lattice cluster expansion proposed most of them, by importance sampling, but every energy is the potential's own. In 174 the atoms left the framework as they relaxed.

At 300 K, kT = 0.02585 eV. For F4, the 10 largest terms g exp(−ΔE/kT), with ΔE in eV for the cell of 60 atoms above its lowest ordering, and g the number of arrangements that an ordering stands for:
1 × exp(−0.0000/0.02585) = 1
1 × exp(−0.0377/0.02585) = 0.2323
1 × exp(−0.0442/0.02585) = 0.1808
1 × exp(−0.0483/0.02585) = 0.1544
1 × exp(−0.0631/0.02585) = 0.08722
1 × exp(−0.0782/0.02585) = 0.04849
1 × exp(−0.0978/0.02585) = 0.02275
1 × exp(−0.1136/0.02585) = 0.01233
1 × exp(−0.1301/0.02585) = 0.006512
1 × exp(−0.1543/0.02585) = 0.002562
The other 1479 orderings add 0.001421.
Z = 1.749, so F = −kT ln Z = -0.0144 eV for the cell, or -0.24 meV/atom. The mean ΔE is 0.0221 eV, so S = ln Z + ⟨ΔE⟩/kT = 0.559 + 0.856 = 1.414 k for the cell, against ln 277200 = 12.532 k for a random arrangement.

At 900 K, kT = 0.07756 eV. For F4, the 10 largest terms g exp(−ΔE/kT), with ΔE in eV for the cell of 60 atoms above its lowest ordering, and g the number of arrangements that an ordering stands for:
1 × exp(−0.0000/0.07756) = 1
1 × exp(−0.0377/0.07756) = 0.6147
1 × exp(−0.0442/0.07756) = 0.5654
1 × exp(−0.0483/0.07756) = 0.5365
1 × exp(−0.0631/0.07756) = 0.4435
1 × exp(−0.0782/0.07756) = 0.3646
1 × exp(−0.0978/0.07756) = 0.2834
1 × exp(−0.1136/0.07756) = 0.231
1 × exp(−0.1301/0.07756) = 0.1867
1 × exp(−0.1543/0.07756) = 0.1368
The other 1479 orderings add 1.384.
Z = 5.747, so F = −kT ln Z = -0.1356 eV for the cell, or -2.26 meV/atom. The mean ΔE is 0.1619 eV, so S = ln Z + ⟨ΔE⟩/kT = 1.749 + 2.087 = 3.836 k for the cell, against ln 277200 = 12.532 k for a random arrangement.

For F4 against temperature: the mean energy and the free energy of the arrangements (meV/atom above the lowest state, without vibrations), their entropy and heat capacity (k per atom), the lowest ordering's share, and the Warren–Cowley parameters of nearest shared sites (Na-Ag, Na-Hg, Na-Tl, Ag-Hg, Ag-Tl, Hg-Tl), which are negative where unlike neighbours are commoner than by chance. Where the atoms' sizes differ much, that shell can miss the longer bonds, and since the parameters are normalised by the overall composition they can then pass their usual bounds. An ordering's symmetry copies count as arrangements here. A random arrangement's entropy is 0.209 k per atom.
100 K: E +47.1, F +47.0, S 0.002, C 0.009, lowest 98%, α 1.00 -0.99 -0.51 -0.33 1.00 1.00; 100% has left the framework
200 K: E +47.2, F +47.0, S 0.014, C 0.023, lowest 77%, α 1.00 -0.94 -0.59 -0.35 1.00 1.00; 100% has left the framework
300 K: E +47.4, F +46.8, S 0.024, C 0.021, lowest 57%, α 0.97 -0.88 -0.66 -0.39 1.00 1.00; 100% has left the framework
450 K: E +47.6, F +46.4, S 0.031, C 0.017, lowest 40%, α 0.92 -0.81 -0.69 -0.44 1.00 1.00; 100% has left the framework
600 K: E +47.9, F +46.0, S 0.037, C 0.025, lowest 30%, α 0.85 -0.75 -0.70 -0.47 0.99 0.99; 99% has left the framework
750 K: E +48.4, F +45.5, S 0.046, C 0.064, lowest 23%, α 0.74 -0.71 -0.68 -0.45 0.97 0.94; 96% has left the framework; 3.9% rests on samples worth 20 independent ones
900 K: E +49.7, F +44.8, S 0.064, C 0.142, lowest 17%, α 0.56 -0.67 -0.61 -0.35 0.89 0.78; 84% has left the framework; 14% rests on samples worth 26 independent ones
1050 K: E +52.0, F +43.8, S 0.091, C 0.206, lowest 12%, α 0.33 -0.63 -0.50 -0.18 0.74 0.52; 65% has left the framework; 33% rests on samples worth 34 independent ones
1200 K: E +54.7, F +42.4, S 0.119, C 0.201, lowest 6.8%, α 0.13 -0.58 -0.37 -0.02 0.56 0.24; 44% has left the framework; 54% rests on samples worth 43 independent ones
1500 K: E +58.8, F +38.8, S 0.155, C 0.115, lowest 2.2%, α -0.08 -0.48 -0.18 0.11 0.29 -0.09; 18% has left the framework; 80% rests on samples worth 59 independent ones
1800 K: E +61.1, F +34.6, S 0.171, C 0.067, lowest 0.8%, α -0.13 -0.42 -0.09 0.12 0.15 -0.18; 7.8% has left the framework; 90% rests on samples worth 73 independent ones

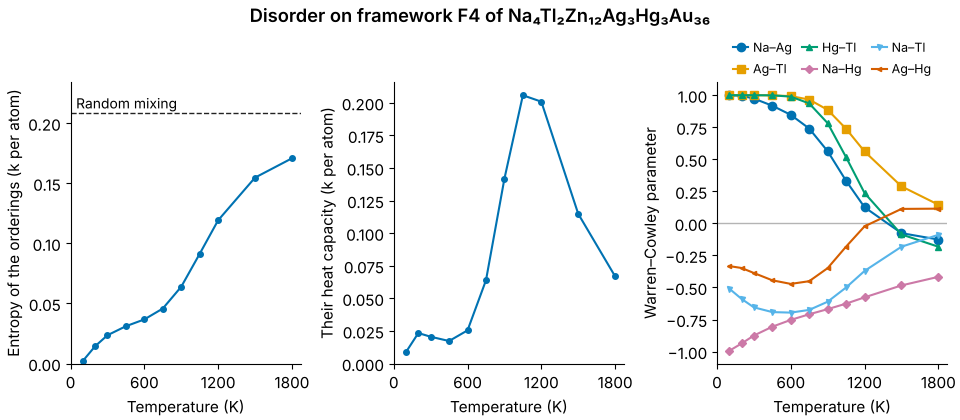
The orderings of framework F4 in equilibrium, without vibrations. Their entropy is 0.024 k per atom at 300 K and 0.064 at 900 K, against 0.209 for random mixing. A negative Warren–Cowley parameter means that unlike neighbours are commoner than by chance; up to 100% of the weight is on orderings that left the framework.

The lowest ordering of F4:
P1; a 8.192, b 9.821, c 13.344, α 81.4, β 81.4, γ 77.7
Na 0.009 0.501 0.317
Na 0.572 0.557 0.997
Na 0.063 0.052 0.631
Na 0.621 0.410 0.824
Tl 0.933 0.412 0.676
Tl 0.515 0.981 0.660
Zn 0.579 0.790 0.840
Zn 0.182 0.167 0.970
Zn 0.690 0.167 0.975
Zn 0.038 0.810 0.817
Zn 0.550 0.307 0.482
Zn 0.084 0.848 0.480
Zn 0.189 0.358 0.494
Zn 0.689 0.843 0.463
Zn 0.224 0.720 0.273
Zn 0.410 0.121 0.172
Zn 0.991 0.747 0.142
Zn 0.896 0.129 0.155
Ag 0.383 0.895 0.337
Ag 0.479 0.971 0.990
Ag 0.986 0.973 0.986
Hg 0.104 0.123 0.363
Hg 0.527 0.518 0.296
Hg 0.093 0.557 0.984
Au 0.888 0.350 0.990
Au 0.275 0.764 0.004
Au 0.788 0.767 0.984
Au 0.382 0.325 0.007
Au 0.976 0.188 0.828
Au 0.458 0.185 0.833
Au 0.344 0.660 0.812
Au 0.193 0.412 0.819
Au 0.864 0.601 0.824
Au 0.264 0.965 0.831
Au 0.765 0.997 0.823
Au 0.852 0.845 0.646
Au 0.696 0.211 0.663
Au 0.270 0.229 0.669
Au 0.146 0.657 0.661
Au 0.633 0.652 0.671
Au 0.937 0.622 0.506
Au 0.625 0.068 0.315
Au 0.376 0.102 0.481
Au 0.799 0.068 0.484
Au 0.624 0.579 0.476
Au 0.876 0.334 0.492
Au 0.437 0.454 0.643
Au 0.377 0.814 0.549
Au 0.344 0.304 0.310
Au 0.283 0.597 0.458
Au 0.724 0.731 0.292
Au 0.800 0.293 0.304
Au 0.709 0.955 0.132
Au 0.816 0.532 0.144
Au 0.197 0.974 0.144
Au 0.499 0.756 0.149
Au 0.611 0.311 0.142
Au 0.952 0.899 0.308
Au 0.280 0.524 0.152
Au 0.106 0.293 0.159
Na has 8 to 10 Au at 2.79–3.33 Å; Tl has 9 or 10 Au at 2.76–3.24 Å; Zn has 5 to 9 Au at 2.56–3.21 Å (uncounted ones from 3.15); Ag has 7 or 8 Au at 2.73–3.32 Å; Hg has 8 to 10 Au at 2.73–3.37 Å; Au–Au contacts of 2.71–3.12 Å.
Volume 17.16 Å³/atom. Energy +47.0 meV/atom.

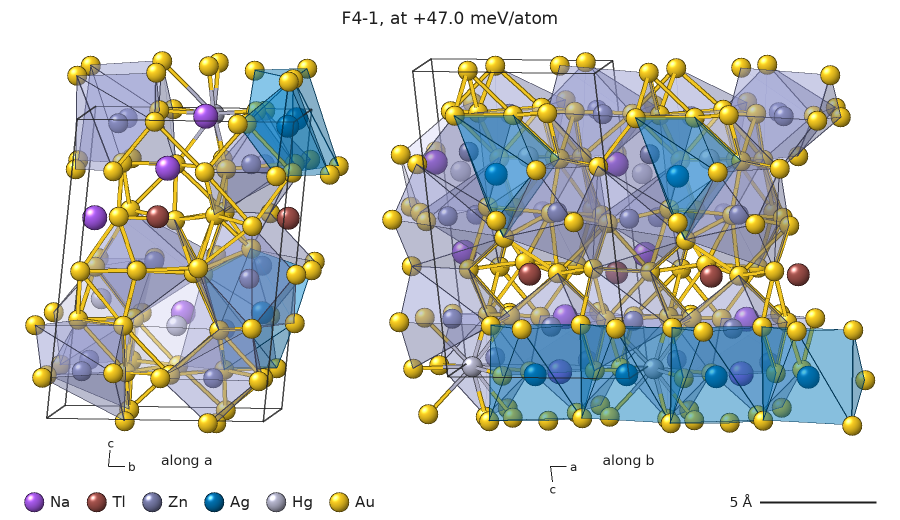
F4-1, at +47.0 meV/atom, seen along a (left) and along b (right), with its conventional cell outlined. Polyhedra are drawn round Zn, Ag and Hg where four to nine neighbours enclose it, and the bonds of Na and Tl are left out.

The special quasirandom structure of F4, relaxed:
P1; a 8.740, b 9.843, c 13.251, α 77.9, β 82.2, γ 72.8
Na 0.489 0.967 0.275
Na 0.436 0.013 0.022
Na 0.117 0.997 0.673
Na 0.589 0.454 0.756
Tl 0.501 0.535 0.349
Tl 0.035 0.043 0.013
Zn 0.575 0.817 0.852
Zn 0.129 0.288 0.882
Zn 0.650 0.201 0.937
Zn 0.047 0.758 0.876
Zn 0.664 0.359 0.538
Zn 0.189 0.837 0.411
Zn 0.300 0.224 0.503
Zn 0.686 0.838 0.458
Zn 0.192 0.680 0.267
Zn 0.271 0.241 0.151
Zn 0.997 0.747 0.115
Zn 0.737 0.131 0.259
Ag 0.027 0.462 0.261
Ag 0.920 0.486 0.661
Ag 0.546 0.558 0.974
Hg 0.145 0.143 0.361
Hg 0.027 0.501 0.025
Hg 0.491 0.022 0.655
Au 0.834 0.338 0.980
Au 0.257 0.776 0.993
Au 0.736 0.743 0.020
Au 0.349 0.369 0.953
Au 0.903 0.217 0.800
Au 0.464 0.207 0.798
Au 0.353 0.727 0.790
Au 0.179 0.529 0.781
Au 0.836 0.593 0.845
Au 0.282 0.007 0.844
Au 0.776 0.968 0.868
Au 0.907 0.823 0.701
Au 0.753 0.129 0.668
Au 0.186 0.254 0.690
Au 0.223 0.728 0.611
Au 0.652 0.728 0.669
Au 0.967 0.719 0.518
Au 0.600 0.125 0.446
Au 0.375 0.942 0.493
Au 0.914 0.014 0.493
Au 0.828 0.552 0.436
Au 0.981 0.269 0.540
Au 0.369 0.429 0.600
Au 0.523 0.643 0.525
Au 0.383 0.312 0.305
Au 0.166 0.492 0.435
Au 0.744 0.707 0.241
Au 0.808 0.303 0.360
Au 0.746 0.984 0.107
Au 0.722 0.472 0.159
Au 0.194 0.955 0.209
Au 0.457 0.726 0.153
Au 0.559 0.274 0.115
Au 0.912 0.865 0.306
Au 0.286 0.520 0.126
Au 0.983 0.228 0.169
Na has 7 to 10 Au at 2.80–3.42 Å (uncounted ones from 3.47); Tl has 7 or 8 Au at 2.80–3.29 Å; Zn has 5 to 7 Au at 2.52–3.13 Å (uncounted ones from 3.04); Ag has 8 or 10 Au at 2.74–3.12 Å; Hg has 7 or 8 Au at 2.81–3.32 Å; Au–Au contacts of 2.68–3.13 Å.
Volume 17.70 Å³/atom. Energy +78.0 meV/atom.

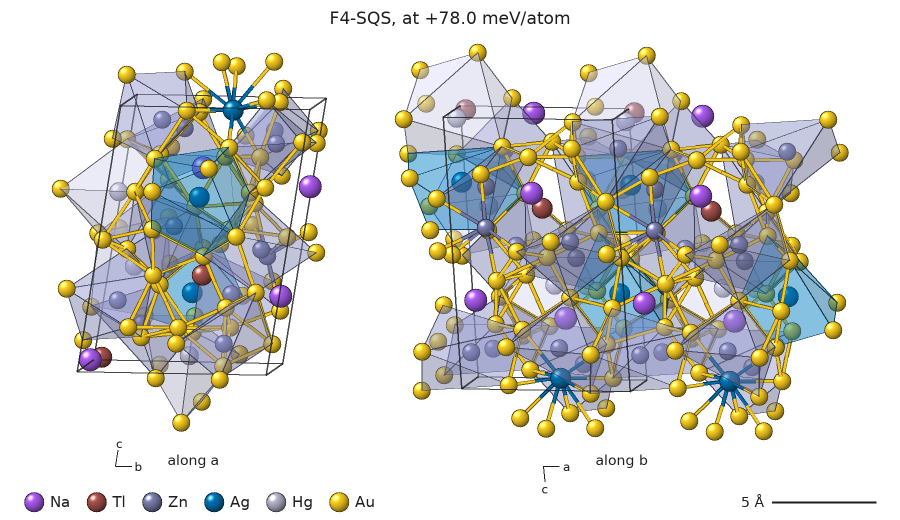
F4-SQS, at +78.0 meV/atom, seen along a (left) and along b (right), with its conventional cell outlined. Polyhedra are drawn round Zn, Ag and Hg where four to nine neighbours enclose it, and the bonds of Na and Tl are left out.

## Competing phases

760 phases of these elements were relaxed in the same potential. They are known or predicted structures, some with an element swapped. The lowest mixture of them with the composition Na4Tl2Zn12Ag3Hg3Au36, by shares of the atoms, with formation energies in eV per atom:
0.1625 of NaAu2 (Fd-3m), -0.2606
0.3250 of ZnAu3 (Cmce), -0.1720
0.3167 of Zn3Au5 (Ibam), -0.2262
0.1000 of AgAu (P4/mmm), -0.0699
0.0750 of NaTlHg4 (P6/mmm), -0.1628
0.0208 of Tl (P63/mmc), 0.0000
The mixture's formation energy is -0.1891 and that of the lowest state of Na4Tl2Zn12Ag3Hg3Au36 is -0.1492 eV per atom, so the crystal lies 39.9 meV/atom above the mixture at 0 K, without zero-point energy. At 0 K in this potential, Na4Tl2Zn12Ag3Hg3Au36 is unstable against decomposition into NaAu2, ZnAu3, Zn3Au5, AgAu, NaTlHg4 and Tl. A competing phase that the list lacks would raise that height.

Other phases, with the space group that each started in, its formation energy in eV per atom and its height in meV per atom above that mixture's plane:
Tl (Im-3m) 0.000, 0
ZnAgAu2 (Pmmm) -0.175, 0
ZnAgAu2 (P4/mmm) -0.175, 0
NaHg2 (P6/mmm) -0.271, +1
AgAu (Imma) -0.069, +1
Ag6HgAu5 (Cmmm) -0.070, +1
ZnAg4Au5 (P4/mmm) -0.111, +2
ZnAgAu3 (P-1) -0.151, +2
ZnAg2Au5 (I4/mmm) -0.119, +2
Tl (Fm-3m) 0.002, +2
Tl (P63/mmc) 0.003, +3
ZnAg5Au6 (P2/m) -0.101, +4
Tl15Hg (P4/mmm) -0.001, +4
Tl11Hg (Immm) -0.002, +5
Ag3Au4 (Immm) -0.064, +5
ZnAg3Au6 (P21/m) -0.106, +5
Tl9Hg (P4/mmm) -0.003, +5
ZnAg2Au3 (Cmmm) -0.135, +6
Ag2Au3 (P4/m) -0.063, +6
Ag4Au3 (Immm) -0.065, +6
ZnAu3 (Cmcm) -0.166, +6
Tl13Hg2 (P-1) -0.005, +6
Na3HgAu8 (R3m) -0.206, +6
ZnAu2 (Cmcm) -0.202, +6
Ag3Au5 (Cmmm) -0.062, +7
Tl8Hg (I4/mmm) -0.002, +7
Tl17Hg3 (Cm) -0.005, +7
NaHg3 (P63/mmc) -0.217, +7
Zn4Au9 (I4/m) -0.189, +8
Tl4Hg (I4/m) -0.008, +8
Tl5Hg (Cmmm) -0.005, +8
Ag5Au7 (P-1) -0.061, +8
Tl5Hg (P4/mmm) -0.005, +9
Zn3AgAu12 (P4/mmm) -0.137, +9
Ag3Au2 (C2/m) -0.062, +9
Zn2Au3 (Fdd2) -0.228, +9
Tl6Hg (R-3) -0.002, +10
Zn2AgAu5 (Pbam) -0.164, +10
Zn3AgAu6 (P21/m) -0.185, +10
Zn3Au7 (C2/m) -0.184, +10
ZnAg2Au9 (P4/mmm) -0.092, +10
Na3TlAu8 (R3m) -0.196, +10
Tl13Hg3 (Amm2) -0.004, +11
ZnAu3 (P63/mmc) -0.161, +11
AgAu2 (Immm) -0.057, +11
ZnAg3Au12 (P4/mmm) -0.082, +11
Zn3Au8 (C2/m) -0.170, +11
ZnAu2 (I4/mmm) -0.196, +12
ZnAu2 (Immm) -0.196, +12
Ag3Au7 (C2/m) -0.055, +12
Tl8Hg3 (C2/m) -0.010, +12
Ag5Au3 (I-4m2) -0.059, +12
NaHgAu4 (F-43m) -0.153, +12
Ag2Au (Immm) -0.060, +12
Tl5Hg2 (C2/m) -0.011, +12
Tl7Hg2 (P-3m1) -0.005, +12
NaHg3 (Fm-3m) -0.211, +13
Zn2Ag4Au5 (Pbam) -0.134, +13
Zn2AgAu8 (C2/m) -0.130, +13
Ag4Au5 (I4/mmm) -0.056, +14
AgAu3 (Pm-3m) -0.052, +15
Ag5Au4 (I4/mmm) -0.056, +15
Zn4AgAu5 (P4/mmm) -0.223, +15
ZnAg2Au8 (C2/m) -0.090, +15
Zn3Ag2Au6 (C2/m) -0.169, +16
Ag3Au8 (C2/m) -0.051, +16
AgAu (R-3m) -0.054, +16
ZnAg2Au6 (P42/mnm) -0.098, +16
AgAu3 (I4/mmm) -0.050, +17
Tl7Hg5 (C2/m) -0.017, +17
Tl2Hg (Cmcm) -0.010, +17
Ag7Au3 (C2/m) -0.055, +18
Zn3Au4 (R-3) -0.232, +18
Zn5AgAu6 (C2/m) -0.228, +18
NaHg5 (C2/m) -0.158, +18
Zn3AgAu4 (I4/mmm) -0.210, +18
Tl5Hg3 (P4/mmm) -0.012, +18
Tl7Hg3 (C2/m) -0.005, +19
Tl5Hg2 (C2/c) -0.004, +19
Na2TlHg3 (C2/c) -0.239, +19
Zn3Au13 (P4mm) -0.125, +19
Zn3AgAu5 (P63/mcm) -0.190, +19
NaHg3 (Pm-3m) -0.205, +20
Na2Hg3Au (C2/c) -0.250, +20
ZnAu (P213) -0.261, +20
Zn2AgAu3 (Cmmm) -0.191, +20
Ag8Au3 (C2/m) -0.053, +20
ZnAg5Au4 (P-1) -0.093, +20
ZnAu (Pm-3m) -0.260, +20
ZnAu (P31m) -0.260, +20
ZnAu (Pmma) -0.260, +20
Tl3Hg2 (P4/mmm) -0.012, +20
Na3Hg8 (R-3m) -0.216, +21
NaTl2Hg5 (I4/mmm) -0.111, +21
ZnAg6Au5 (Immm) -0.085, +21
Tl4Hg3 (C2/m) -0.013, +21
Zn2Au5 (C2/c) -0.166, +21
Tl3Hg (Pm-3m) 0.001, +22
Ag3HgAu12 (P4/mmm) -0.045, +22
Zn2Ag3Au4 (C2/m) -0.142, +22
Ag3Au (I4/mmm) -0.051, +22
Ag3Au (Pm-3m) -0.051, +22
ZnAu5 (Cmmm) -0.113, +23
NaHg4 (C2/m) -0.172, +23
NaTlHg2 (Fm-3m) -0.181, +23
Na2Hg5 (C2/m) -0.221, +24
AgAu3 (P63/mmc) -0.043, +24
Zn2Ag5Au5 (C2/m) -0.117, +24
NaTlAu4 (F-43m) -0.127, +24
Ag7Au5 (Pmm2) -0.046, +24
TlHg (Pm-3m) -0.016, +25
Ag9HgAu2 (P4/mmm) -0.049, +25
Na3Tl2Hg4 (Cccm) -0.228, +26
Ag2Au5 (C2/c) -0.041, +26
AgAu4 (I4/m) -0.040, +26
Tl9Hg11 (Cm) -0.018, +26
Ag6HgAu (P4/mmm) -0.049, +26
Na4Hg7 (Cmmm) -0.262, +27
Ag9Hg2Au (P4/mmm) -0.049, +27
ZnAgAu (P63/mmc) -0.185, +27
NaAu2 (P63/mmc) -0.233, +27
Tl3Hg4 (Immm) -0.019, +27
Na3Hg13 (Amm2) -0.161, +28
Ag8Hg3 (C2/m) -0.050, +28
Ag7Hg3 (C2/m) -0.050, +28
Tl2Hg3 (I4/mmm) -0.020, +28
Ag5Au2 (C2/c) -0.045, +28
Ag3Au (P63/mmc) -0.045, +28
Ag3Hg (Pm-3m) -0.049, +28
Ag2Au7 (P-31m) -0.038, +28
Ag3Hg (I4/mmm) -0.049, +29
NaTl8 (I4/mmm) -0.044, +29
Tl3Hg5 (P4/mmm) -0.021, +29
Zn3Ag2Au4 (C2/m) -0.182, +29
NaTlHg6 (P4/mmm) -0.113, +30
Ag5Hg3 (Cmmm) -0.048, +30
Tl5Hg4 (P63/mcm) -0.006, +30
TlHg2 (Immm) -0.024, +30
ZnAu4 (Pnma) -0.120, +30
Ag3Au13 (Amm2) -0.036, +30
Tl5Hg7 (C2/m) -0.016, +31
Ag3Hg (P63/mmc) -0.046, +31
Tl2Au (I4/mcm) 0.010, +31
NaTl7 (Fm-3m) -0.051, +31
Na3AgAu8 (R3m) -0.181, +32
Ag4Au (I4/m) -0.042, +32
Ag2Hg (Cmcm) -0.046, +32
Tl3Au (Cmcm) 0.016, +32
NaTl2Hg9 (P4/mmm) -0.083, +32
ZnAg2Au2 (C2/c) -0.123, +33
Na2Hg13 (C2/m) -0.124, +33
Tl4Au (P4/nbm) 0.020, +33
Tl5Au (Pnma) 0.022, +33
Tl3Hg2 (P-3m1) 0.001, +33
Zn3Ag2Au5 (C2/c) -0.163, +34
NaTl5 (Cmmm) -0.075, +34
Tl13Au2 (P-1) 0.025, +34
Zn9Ag4Au11 (Cmmm) -0.194, +34
Tl15Au (P-6m2) 0.030, +34
Tl3Hg5 (Cmmm) -0.016, +34
Tl6Hg7 (R-3m) -0.009, +35
TlHg2Au (P21/m) -0.021, +35
ZnAu8 (C2/m) -0.076, +36
Na3Hg7 (C2/m) -0.217, +36
Ag5Hg2 (C2/c) -0.041, +36
Zn4Ag4Au5 (I4/m) -0.164, +36
Zn3Ag2Au3 (Immm) -0.193, +36
ZnAg3Au2 (Cmmm) -0.106, +37
Ag2HgAu (Fm-3m) -0.037, +37
Ag7Au2 (P-31m) -0.036, +37
Tl3Hg8 (C2/m) -0.021, +37
Ag4Hg (I4/m) -0.040, +37
TlHg (R-3m) -0.003, +38
Zn2AgAu2 (C2/m) -0.202, +38
Ag13Au3 (Amm2) -0.036, +38
NaTlHg (P-6m2) -0.207, +38
AgAu7 (Fm-3m) -0.027, +39
Na7Hg31 (P-6m2) -0.148, +39
ZnAg5Au2 (Pbam) -0.086, +39
ZnAu5 (P-62m) -0.096, +40
Ag5Au (Cmmm) -0.034, +40
ZnAu5 (R32) -0.096, +40
Tl5HgAu2 (I4/mcm) 0.014, +40
Tl3Hg7 (C2/m) -0.016, +40
ZnHgAu2 (P4/mmm) -0.136, +40
NaAu3 (P63/mmc) -0.171, +40
NaHg8 (I4/mmm) -0.104, +41
Tl7Hg4 (P-6m2) 0.012, +41
Tl12Au (Im-3) 0.036, +41
Zn6AgAu5 (Immm) -0.240, +41
Na2Hg11 (Pm-3) -0.127, +41
NaTl2Au (Cmcm) -0.138, +42
Hg5Au6 (P63/mcm) -0.030, +42
AgAu8 (I4/mmm) -0.023, +42
TlHg3 (Pm-3m) -0.019, +42
ZnAu7 (Fm-3m) -0.076, +42
Ag5Hg8 (I-43m) -0.037, +42
NaHg6 (Pnma) -0.120, +42
Tl8Au (I4/mmm) 0.035, +42
Tl2Au (C2/m) 0.022, +43
Na3Hg11 (Immm) -0.161, +43
AgAu5 (Cm) -0.022, +43
Ag5Hg (Cmmm) -0.033, +44
ZnAgAu2 (Fm-3m) -0.131, +44
Tl4Hg5 (P63/mcm) 0.000, +44
Zn4Au5 (P63/mcm) -0.212, +44
TlHg3 (P63/mmc) -0.016, +45
TlHgAu (C2/m) -0.003, +45
Na2AgAu3 (C2/m) -0.217, +46
ZnAg2Au (I4/mmm) -0.133, +46
Na2Hg7 (P-3m1) -0.163, +46
Ag13Hg3 (Amm2) -0.031, +46
AgHgAu14 (P4/mmm) -0.019, +46
Tl6Hg5 (C2/m) 0.010, +46
HgAu3 (I4/mmm) -0.021, +47
NaTlAu (P63/mmc) -0.192, +47
HgAu3 (Pm-3m) -0.021, +47
NaZn4Au8 (I4/mmm) -0.194, +48
ZnAgAu14 (Amm2) -0.043, +48
Ag13Au2 (P-1) -0.026, +48
Ag7Au (Fm-3m) -0.026, +48
Tl2Au (Fm-3m) 0.028, +49
NaTl3 (P63/mmc) -0.115, +49
Ag2Hg5 (P4/mbm) -0.031, +49
Na2ZnAu3 (R-3m) -0.284, +49
NaTlAu (Pnma) -0.190, +50
Zn2Au7 (P-3m1) -0.110, +50
Zn4AgAu3 (R-3m) -0.232, +50
Tl7Au (R-3m) 0.042, +50
NaTlHg14 (P4/mmm) -0.061, +50
Na3Tl13 (Amm2) -0.073, +50
NaTl3Au8 (R3m) -0.047, +50
Na2Au7 (R-3m) -0.144, +51
Tl2Hg7 (P-31m) -0.012, +51
Na2Tl5Hg (Pbam) -0.122, +51
Ag8Au (I4/mmm) -0.024, +51
NaHg11 (Cmmm) -0.077, +52
Hg2Au (I4/mcm) -0.023, +52
Na2Hg3 (Cmcm) -0.258, +52
NaHg7 (Fm-3m) -0.100, +52
ZnAg12Au3 (P4/mmm) -0.048, +52
NaZn3Au9 (C2/m) -0.157, +52
Ag7Hg (Fm-3m) -0.024, +52
TlHg5 (Pmmn) -0.014, +53
Zn4Ag3Au4 (P-1) -0.172, +53
HgAu3 (P63/mmc) -0.014, +54
Na3Tl4Au2 (C2/m) -0.179, +54
Ag13Hg2 (P-1) -0.023, +54
Tl5Hg6 (C2/m) 0.010, +54
NaTl3 (Pm-3m) -0.110, +54
HgAu7 (Fm-3m) -0.012, +54
Zn5AgAu4 (P4/mmm) -0.227, +54
Ag8Hg (I4/mmm) -0.022, +54
HgAu8 (I4/mmm) -0.011, +55
HgAu5 (C2/m) -0.012, +55
Ag14HgAu (Amm2) -0.020, +55
HgAu4 (I4/m) -0.012, +55
TlHgAu2 (Pnma) 0.004, +56
Na5Hg19 (I4/m) -0.144, +56
Zn2Ag5Au4 (P2/m) -0.091, +57
NaHg11 (Pm-3m) -0.072, +57
ZnAgAu (Cm) -0.156, +57
Tl7Au3 (Im-3m) 0.038, +57
Hg3Au13 (Amm2) -0.009, +57
NaTl4 (I4/mmm) -0.073, +58
NaHg12 (Im-3) -0.067, +58
Tl5Au2 (C2/c) 0.040, +58
TlHg8 (I4/mmm) -0.012, +59
NaTl3 (I4/mmm) -0.104, +59
Tl5HgAu3 (C2/c) 0.029, +60
TlHg3 (C222) 0.000, +60
NaZn2Au4 (I4/mmm) -0.212, +60
Zn4Ag2Au3 (C2/m) -0.198, +61
Zn5Au7 (C2/m) -0.183, +61
TlHg7 (Fm-3m) -0.009, +61
Tl2Hg3 (Cmce) 0.013, +62
ZnAg9Au2 (P4/mmm) -0.047, +62
NaTl2Hg (Fm-3m) -0.121, +62
TlHg10 (C2/m) -0.011, +63
Au (Fm-3m) 0.000, +64
Au (Immm) 0.000, +64
TlAu (P21/m) 0.033, +64
NaAgAu4 (F-43m) -0.100, +64
ZnAg3Au (C2/m) -0.093, +65
Hg2Au3 (Fdd2) -0.005, +65
TlHg11 (Immm) -0.008, +66
Zn5Au6 (P63/mcm) -0.194, +67
Tl4Au3 (P-3) 0.040, +67
Na2Hg17 (R-3m) -0.074, +67
NaHg15 (P-6m2) -0.049, +68
Zn6Au5 (Immm) -0.232, +68
TlHg11 (P6/mmm) -0.006, +68
NaAu5 (P6/mmm) -0.094, +68
NaZn2Au2 (P4/mbm) -0.285, +70
Ag2Hg (P-3m1) -0.008, +70
Zn5Au4 (P-1) -0.234, +70
ZnAu4 (R-3m) -0.080, +70
Na3Tl8 (C2/m) -0.108, +71
Na2Tl7 (P-31m) -0.075, +71
Tl2Au (I4/mcm) 0.050, +72
Zn3AgAu2 (Cmmm) -0.211, +72
Na3Hg5 (P-62m) -0.224, +72
AgHg12 (Im-3) -0.008, +72
ZnAu6 (R-3m) -0.054, +72
Au (P63/mmc) 0.009, +72
Au (Cmcm) 0.009, +72
TlHg15 (P4/mmm) -0.003, +72
Tl7Au4 (P-6m2) 0.049, +72
NaTl2Au9 (R-3m) -0.028, +74
Tl6Au7 (R-3m) 0.040, +75
AgHg2 (I4/mcm) -0.005, +75
TlAu (P63/mmc) 0.043, +75
Zn4Au3 (Immm) -0.236, +76
AgAu6 (R-3) 0.011, +76
Ag (Fm-3m) 0.000, +76
ZnAg14Au (Amm2) -0.024, +77
TlAu2 (Fd-3m) 0.035, +78
Ag (P63/mmc) 0.001, +78
TlHg15 (P-6m2) 0.002, +78
ZnAg6Au (Amm2) -0.049, +78
AgHg3 (Immm) -0.001, +78
Zn3Au2 (Cmcm) -0.245, +79
Na3Tl7 (C2/m) -0.117, +79
Tl2Hg17 (R-3m) 0.008, +80
Hg (P-1) 0.000, +81
Ag (P63/mmc) 0.004, +81
Na3Tl2Hg3 (Immm) -0.195, +81
Ag6Au (R-3m) 0.006, +81
Zn3Ag3Au2 (Pmmm) -0.150, +81
Zn2AgAu (Fm-3m) -0.202, +81
Zn2AgAu (Pmmn) -0.202, +81
AgHg4 (C2/m) 0.002, +82
TlAu (Pnma) 0.051, +83
Na5Tl11 (Immm) -0.121, +83
Ag6Hg5 (P63/mcm) 0.006, +84
Ag6Au5 (C2/m) 0.014, +84
Hg (I4/mmm) 0.004, +85
Hg12Au (P-1) 0.006, +85
NaTl2 (I4/mmm) -0.133, +85
AgHg6 (Cmcm) 0.006, +86
NaAu8 (I4/mmm) -0.043, +86
Hg (P6/mmm) 0.006, +87
Tl5Au3 (Pbam) 0.063, +87
Na4TlHg5 (P4/mmm) -0.215, +87
TlHg6 (P4/mmm) 0.018, +87
Na5TlHg6 (C2/m) -0.226, +87
Na3Hg4 (Immm) -0.239, +87
Na3TlAu5 (Imma) -0.166, +87
Zn3Ag2Au2 (C2/m) -0.165, +88
Na2Hg13 (R-3m) -0.069, +88
Hg3Au (P63cm) 0.014, +90
AgHg8 (I4/mmm) 0.011, +91
HgAu (P63/mmc) 0.019, +91
Hg (R-3m) 0.011, +91
Tl7Au5 (Cm) 0.065, +92
Tl5Au4 (C2/m) 0.064, +92
Na4Hg5 (C2/m) -0.243, +93
Hg7Au3 (Im-3m) 0.017, +93
TlAg8 (I4/mmm) 0.026, +93
TlAu2 (P63/mmc) 0.051, +94
Zn2Ag8Au (C2/m) -0.058, +94
Zn4Ag3Au2 (C2/m) -0.167, +94
Hg5Au2 (C2/c) 0.018, +94
NaAu3 (Pm-3m) -0.117, +94
Na2Tl2Hg (Cmcm) -0.183, +95
Zn2Ag5Au (Pbam) -0.085, +95
Tl2Hg13 (R-3m) 0.025, +95
Tl3Au2 (Pnma) 0.070, +96
NaAu3 (I4/mmm) -0.113, +98
Na3Tl2Au2 (R-3m) -0.199, +100
NaZn6Au6 (Immm) -0.210, +100
TlAg7 (Fm-3m) 0.033, +100
NaTlAu10 (Pmmm) -0.008, +100
Zn2Ag6Au (C2/m) -0.068, +100
Na3Tl11 (Immm) -0.040, +101
Tl2Au3 (Fdd2) 0.064, +102
Zn5AgAu3 (P63/mcm) -0.203, +102
Hg5Au (Cm) 0.025, +103
NaAu3 (P63/mmc) -0.109, +103
TlAu3 (C2/m) 0.055, +103
HgAu2 (Fd-3m) 0.034, +103
Zn2Au13 (P-1) -0.018, +104
ZnAg8 (I4/mmm) -0.018, +105
Na2Tl5 (C2/c) -0.082, +105
Na2Zn3Au4 (Cmce) -0.234, +105
NaAgAu (Imma) -0.160, +105
Hg15Au (P-6m2) 0.026, +106
Tl3Au4 (P21/m) 0.071, +107
Tl3Au5 (P-1) 0.067, +107

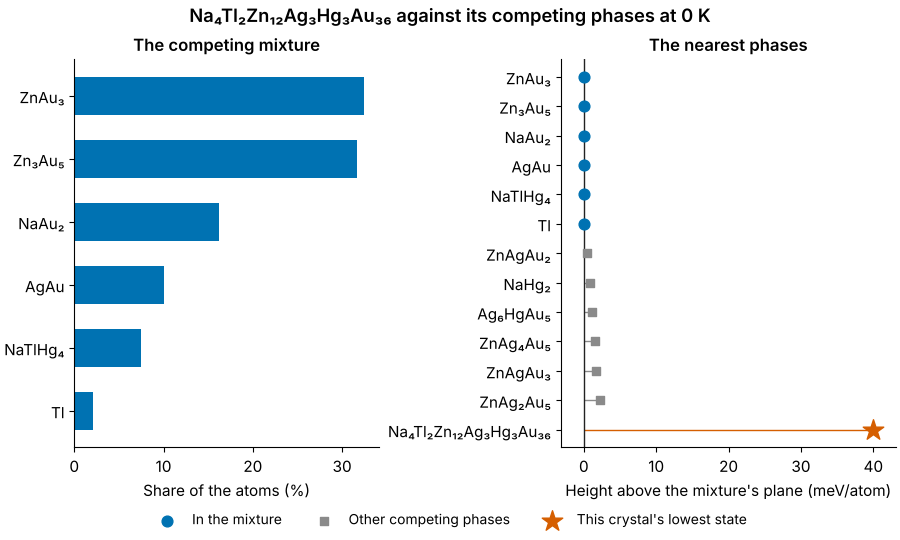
At 0 K the lowest state of Na4Tl2Zn12Ag3Hg3Au36 lies 39.9 meV/atom above the lowest mixture of the competing phases that were tried, which by shares of the atoms is 32% ZnAu3, 32% Zn3Au5, 16% NaAu2, 10% AgAu, 7.5% NaTlHg4 and 2.1% Tl. On the right, the lowest form of each nearby phase is set against a plane through the mixture's energies.

## The polymorphs against temperature

A polymorph is one ordered structure, or one framework with all its orderings, and states of nearly the same structure count as one. Its free energy is its static energy, with the free energy of its own orderings if it has any, plus harmonic vibrations, which for a framework are interpolated between those of up to three orderings. The symmetry copies of a framework's lowest ordering don't count as entropy in it, though some may remain where its symmetry wasn't found. Polymorphs don't mix: at each temperature the crystal takes the one of lowest free energy. The harmonic estimate flatters floppy frameworks, above all when hot, and knows nothing of melting. Orderings are worked out for only a few frameworks at most, so any other polymorph has no entropy of mixing, and its free energy is an upper bound.

The polymorphs in order of free energy at 300 K, with the space group (at a tolerance of its own, so it can differ from the other tables') and the volume in Å³/atom of the lowest state, and the energy in meV per atom above the products: static, and then the free energy at 100, 300, 600 and 900 K:
F1, P1, 16.70: +39.9; +39.7, +37.4, +34.6, +47.9 (orderings of one framework)
F2, P1, 16.69: +41.6; +41.8, +40.2, +37.8, +50.5 (orderings of one framework)
F3, P1, 16.71: +43.0; +43.1, +41.7, +39.7, +53.2 (orderings of one framework)
S1779, P1, 16.64: +46.7; +47.2, +47.4, +49.7, +69.3
S1862, P1, 16.66: +48.9; +49.3, +49.5, +51.7, +71.1 (vibrations borrowed from the most alike state)
S1866, P1, 16.66: +49.0; +49.4, +49.6, +51.8, +71.2 (vibrations borrowed from the most alike state)
S1889, P1, 16.71: +49.6; +50.0, +49.7, +51.1, +69.8 (its lowest state is S1879; vibrations borrowed from the most alike state)
S1931, P1, 16.69: +51.6; +52.0, +52.1, +54.2, +73.6 (vibrations borrowed from the most alike state)
S1972, P1, 16.74: +54.0; +54.4, +54.5, +56.5, +75.9 (vibrations borrowed from the most alike state)
F4, P1, 17.25: +93.0; +92.0, +89.2, +85.3, +97.5 (orderings of one framework)

Would Na4Tl2Zn12Ag3Hg3Au36 split into other compounds? At each temperature in K, its lowest polymorph, that polymorph's free energy in meV per atom above the products', so that it splits where this is positive, and the reaction:
0 (static): S1, +39.9; 8 Na4Tl2Zn12Ag3Hg3Au36 → 26 NaAu2 + 39 ZnAu3 + 19 Zn3Au5 + 24 AgAu + 6 NaTlHg4 + 10 Tl
100: F1, +39.7; 8 Na4Tl2Zn12Ag3Hg3Au36 → 6 NaTlHg4 + 26 NaAu2 + 19 Zn3Au5 + 24 AgAu + 10 Tl + 39 ZnAu3
200: F1, +38.6; 8 Na4Tl2Zn12Ag3Hg3Au36 → 6 NaTlHg4 + 26 NaAu2 + 19 Zn3Au5 + 24 AgAu + 10 Tl + 39 ZnAu3
300: F1, +37.4; 236 Na4Tl2Zn12Ag3Hg3Au36 → 172 NaTlHg4 + 772 NaAu2 + 563 Zn3Au5 + 708 AgAu + 1143 ZnAu3 + 20 Tl15Hg
450: F1, +35.5; 59 Na4Tl2Zn12Ag3Hg3Au36 → 43 NaTlHg4 + 193 NaAu2 + 177 AgAu + 145 ZnAu3 + 5 Tl15Hg + 563 ZnAu2
600: F1, +34.6; 30 Na4Tl2Zn12Ag3Hg3Au36 → 105 NaAu2 + 90 AgAu + 15 NaHgAu4 + 4 Tl15Hg + 360 ZnAu2 + 71 Hg (gas)
750: F1, +40.9; Na4Tl2Zn12Ag3Hg3Au36 → 4 NaAu2 + 3 AgAu + 2 Tl + ZnAu3 + 11 ZnAu2 + 3 Hg (gas)
900: F1, +47.9; 2 Na4Tl2Zn12Ag3Hg3Au36 → 4 NaAu2 + 3 AgAu + 4 NaTlAu4 + 3 Zn5AgAu6 + 9 ZnAu3 + 6 Hg (gas)

In this potential, at 100 and 200 K Na4Tl2Zn12Ag3Hg3Au36 is unstable, and would split into AgAu, NaAu2, NaTlHg4, Tl, Zn3Au5 and ZnAu3; at 300 K it is unstable, and would split into AgAu, NaAu2, NaTlHg4, Tl15Hg, Zn3Au5 and ZnAu3; at 450 K it is unstable, and would split into AgAu, NaAu2, NaTlHg4, Tl15Hg, ZnAu2 and ZnAu3; at 600 K it is unstable, and would split into AgAu, NaAu2, NaHgAu4, Tl15Hg, ZnAu2 and Hg gas; at 750 K it is unstable, and would split into AgAu, NaAu2, Tl, ZnAu2, ZnAu3 and Hg gas; at 900 K it is unstable, and would split into AgAu, NaAu2, NaTlAu4, Zn5AgAu6, ZnAu3 and Hg gas. The products are the lowest mixture of the competing phases at each temperature, as ordered harmonic solids or ideal gases at 1 bar. There are no liquids, so a temperature at which a gas appears is rough. They form no solid solutions, which flatters a hot crystal. Nothing here says how fast it would split. Among the products at 0 K, AgAu and NaTlHg4 came from a known structure with an element swapped.

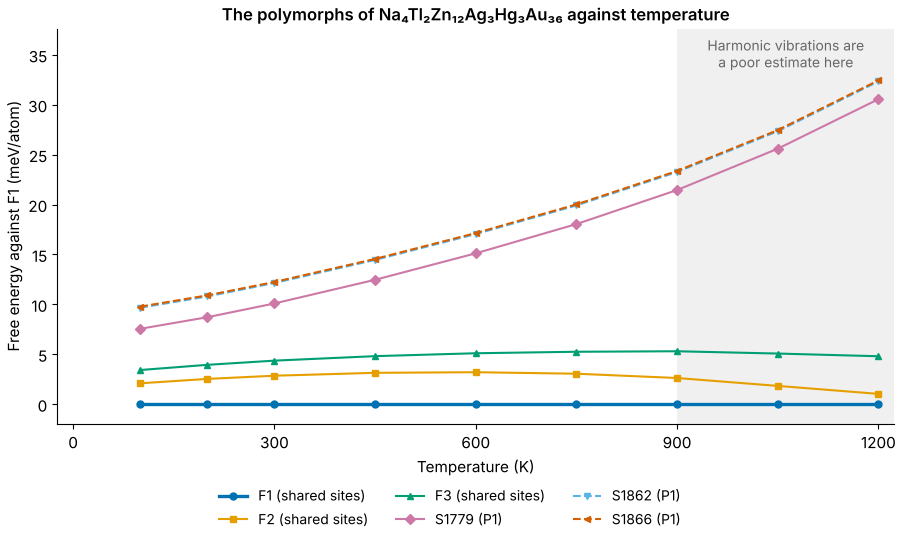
The free energies of the 6 polymorphs that come nearest to the lowest at some temperature up to 900 K, each with harmonic vibrations and any orderings of its own. The lowest is F1 from 100 to 900 K. The next is F2 at 300 K, 2.9 meV/atom higher, and F2 at 900 K, 2.6 meV/atom higher. Dashed lines are rough: S1862 and S1866 have a like state's vibrations.

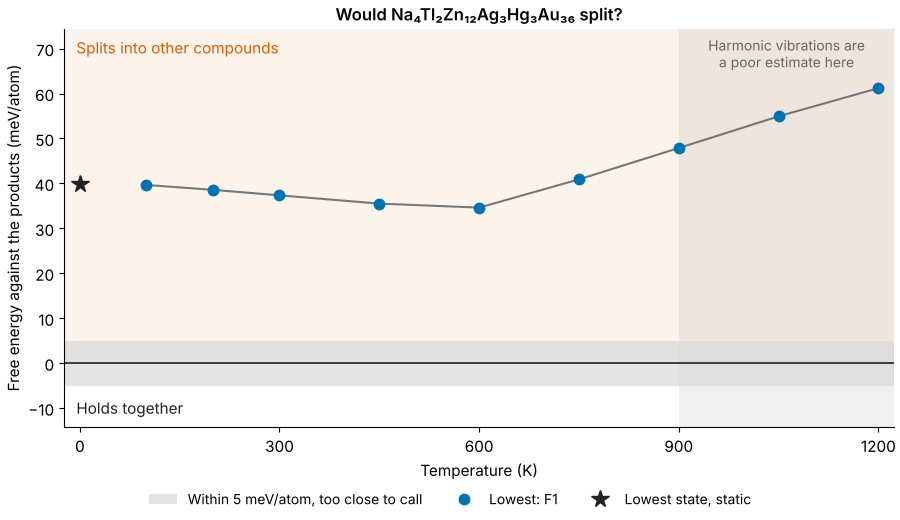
The free energy of the lowest polymorph against the lowest products at each temperature, in the learned potential with harmonic vibrations on both sides. It lies at +37.4 meV/atom at 300 K and +47.9 at 900 K. The products are AgAu, NaAu2, NaTlHg4, Tl15Hg, Zn3Au5 and ZnAu3 at 300 K, and AgAu, NaAu2, NaTlAu4, Zn5AgAu6, ZnAu3 and Hg gas at 900 K. By 1200 K they are AgAu, NaAu2, NaTlAu4, Zn3AgAu12, Zn5AgAu6 and Hg gas. They form no solid solutions, and nothing is allowed to melt.
